# The vibrations of V2CrGeF20

The nominal charges in V2CrGeF20 are V +5, Cr +6, Ge +4 and F -1. These are the harmonic vibrations of its low states, in a learned interatomic potential.

## S1, at 0.0 meV/atom

Harmonic phonons, in a supercell of 96 atoms: the mean frequency is 10.21 THz and the highest 28.65 THz.
This small supercell only interpolates most wave vectors, so imaginary modes in it are weak evidence of instability. They came out at q = (0, 0.5, 0), 2.50i THz (its cell is too large to follow); q = (0, 0.5, 0.5), 2.45i THz (its cell is too large to follow); q = (0.5, 0, 0.5), 1.91i THz (its cell is too large to follow); q = (0.5, 0, 0), 1.85i THz (its cell is too large to follow).
On the mesh, 2.2% of the modes came out below 0.3i THz. Imaginary modes count as real in what follows.
The zero-point energy is 63.7 meV/atom. The vibrational free energy is 24.7 meV/atom at 300 K and -214.3 at 900 K, with entropies of 2.94 and 5.88 k per atom.

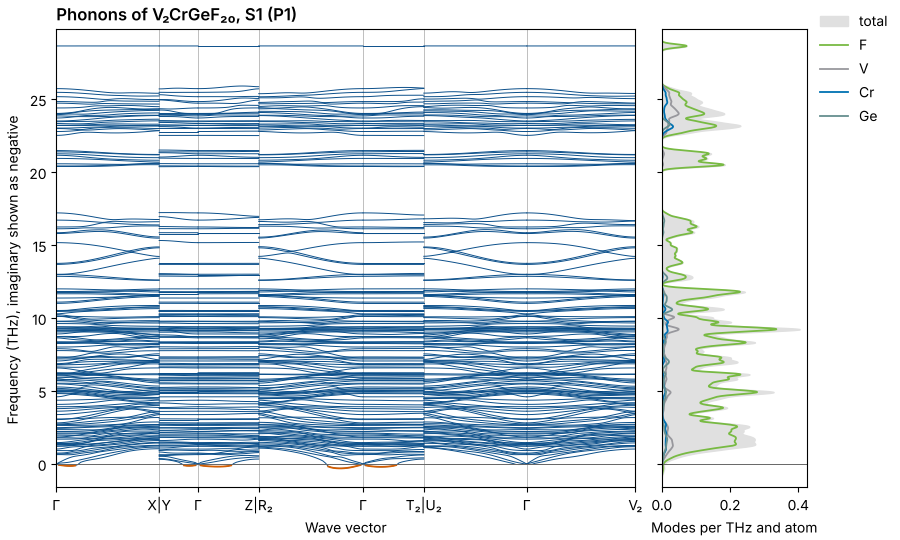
The phonon dispersion of S1, the lowest state, and its density of states by element, from finite displacements in a supercell of 768 atoms in the learned potential, with no splitting of longitudinal and transverse optical modes at Γ. A branch dips to 0.30i THz, but only where it is interpolated: at the wave vectors that the supercell holds, none is imaginary. The search's smaller supercell had given 2.50i THz at q = (0, 0.5, 0), which this one doesn't bear out. The top tenth of the frequency range, which ends near 28.7 THz, is 94% F by kinetic energy, and the lowest 15% of the modes are 79% F.

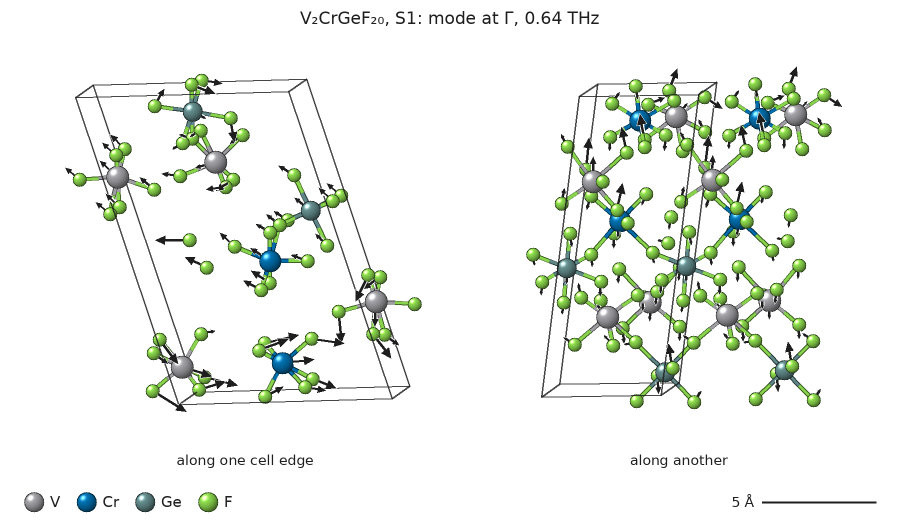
The lowest optical mode at Γ, in S1: 0.64 THz (21 cm⁻¹). By kinetic energy it is 73% F and 14% V. The arrows give the atoms' displacements, much enlarged and seen along two edges of the cell. Those under 15% of the largest are left out.

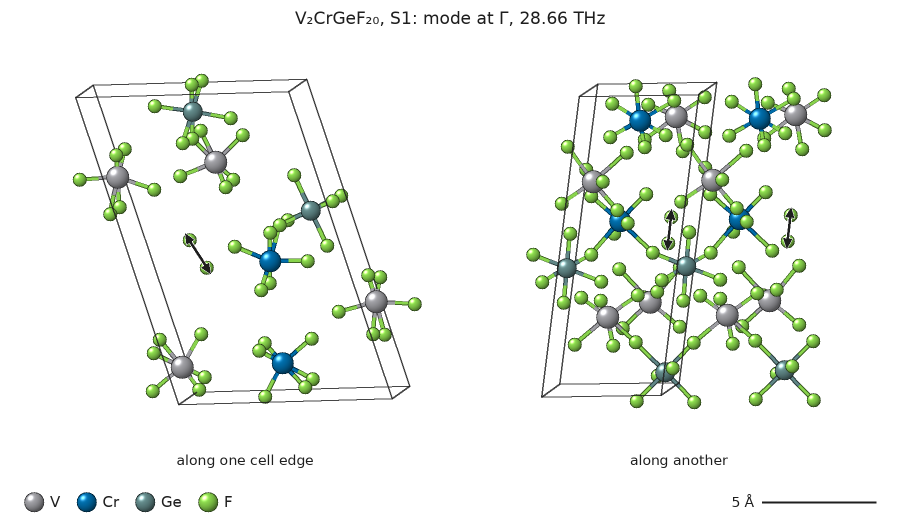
The highest mode at Γ, in S1: 28.66 THz (956 cm⁻¹). By kinetic energy it is 100% F. The arrows give the atoms' displacements, much enlarged and seen along two edges of the cell. Those under 15% of the largest are left out.

## S19, at +1.8 meV/atom

Harmonic phonons, in a supercell of 96 atoms: the mean frequency is 10.22 THz and the highest 28.46 THz.
This small supercell only interpolates most wave vectors, so imaginary modes in it are weak evidence of instability. They came out at q = (0, 0.5, 0), 2.44i THz (its cell is too large to follow); q = (0, 0.5, 0.5), 2.40i THz (its cell is too large to follow); q = (0.5, 0.5, 0.5), 1.57i THz (its cell is too large to follow); q = (0.5, 0, 0.5), 1.48i THz (its cell is too large to follow).
On the mesh, 2.1% of the modes came out below 0.3i THz. Imaginary modes count as real in what follows.
The zero-point energy is 63.7 meV/atom. The vibrational free energy is 24.8 meV/atom at 300 K and -214.1 at 900 K, with entropies of 2.94 and 5.87 k per atom.

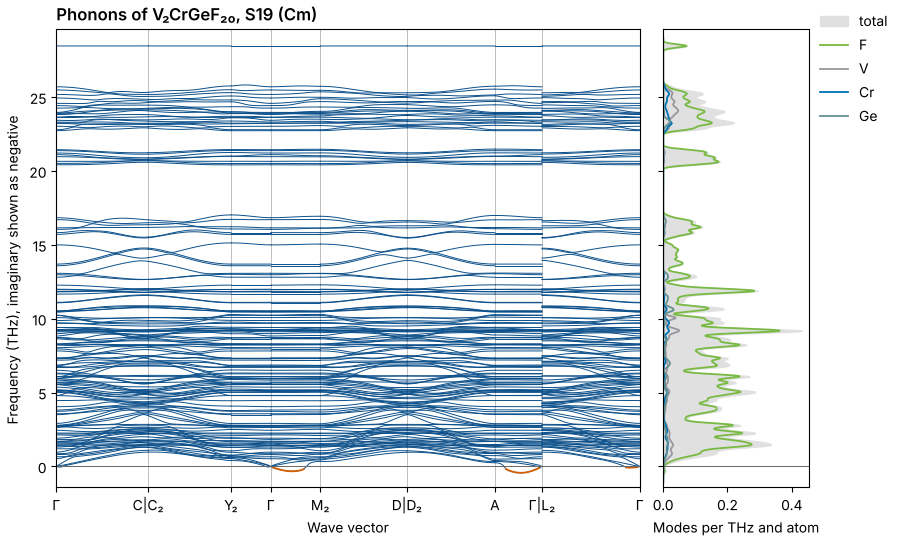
The phonon dispersion of S19, at +1.8 meV/atom, and its density of states by element, from finite displacements in a supercell of 768 atoms in the learned potential, with no splitting of longitudinal and transverse optical modes at Γ. A branch dips to 0.44i THz, but only where it is interpolated: at the wave vectors that the supercell holds, none is imaginary. The search's smaller supercell had given 2.44i THz at q = (0, 0.5, 0), which this one doesn't bear out. The top tenth of the frequency range, which ends near 28.5 THz, is 89% F by kinetic energy, and the lowest 15% of the modes are 79% F.

## S56, at +3.1 meV/atom

Harmonic phonons, in a supercell of 96 atoms: the mean frequency is 10.21 THz and the highest 28.33 THz.
This small supercell only interpolates most wave vectors, so imaginary modes in it are weak evidence of instability. They came out at q = (0.5, 0, 0), 1.45i THz (its cell is too large to follow); q = (0, 0.5, 0.5), 1.32i THz (its cell is too large to follow); q = (0.5, 0.5, 0), 1.30i THz (its cell is too large to follow); q = (0.5, 0, 0.5), 1.14i THz (its cell is too large to follow).
On the mesh, 1.8% of the modes came out below 0.3i THz. Imaginary modes count as real in what follows.
The zero-point energy is 63.5 meV/atom. The vibrational free energy is 23.3 meV/atom at 300 K and -218.7 at 900 K, with entropies of 3.00 and 5.93 k per atom.

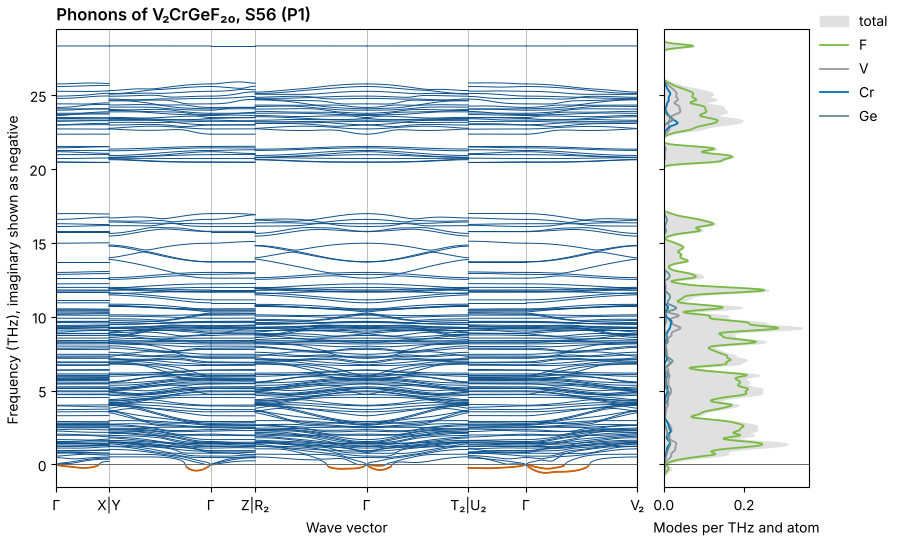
The phonon dispersion of S56, at +3.1 meV/atom, and its density of states by element, from finite displacements in a supercell of 768 atoms in the learned potential, with no splitting of longitudinal and transverse optical modes at Γ. The softest mode is 0.57i THz, too little to call it unstable. The top tenth of the frequency range, which ends near 28.3 THz, is 81% F by kinetic energy, and the lowest 15% of the modes are 80% F.
